# The electronic structure of Na13Li5Cu4Ag2Cl24, state by state (part 1 of 2)

The nominal charges in Na13Li5Cu4Ag2Cl24 are Na +1, Li +1, Cu +1, Ag +1 and Cl -1. A search with a learned interatomic potential found its low states, of which a few were chosen to stand for the rest. The states were relaxed in DFT (VASP 6.6.1, r²SCAN+rVV10, PAW, a cutoff of 600 eV, no spin-orbit coupling and no U), keeping their symmetry. They were picked by the potential's energies, as the lowest states of the close polymorphs and of some unlike ones, with samples of the orderings, so some low states are left out. The relaxations used a coarser k-mesh than the final energies and bands. A structure is given by its space group, its conventional cell in Å and degrees, and one atom of each site, with its Wyckoff position and fractional coordinates. Wave vectors and meshes refer to the primitive cell that was calculated, which isn't always the one printed. An atom's neighbours are those within 1.2 times the distance of its nearest, with each distance scaled by the two atoms' covalent radii, and any within the sum of those radii.

F1-1, one ordering of polymorph F1, has 48 atoms in the cell that was calculated.
Its relaxation, from the learned potential's structure, with the volume in Å³/atom, the pressure in GPa, the largest force in eV/Å and the energy in meV/atom above the last step's:
20.494 -0.43 0.238 +1.81
20.087 +0.20 0.239 +1.63
20.188 +0.14 0.129 +0.39
20.279 +0.04 0.068 +0.15
20.274 +0.06 0.086 +0.06
20.242 +0.10 0.025 0.00
Relaxed:
P1; a 7.745, b 12.139, c 12.194, α 101.8, β 108.4, γ 108.4
Na 0.999 0.615 0.112
Na 0.840 0.622 0.789
Na 0.495 0.867 0.364
Na 0.845 0.878 0.036
Na 0.174 0.624 0.454
Na 0.495 0.615 0.110
Na 0.682 0.880 0.711
Na 0.000 0.872 0.365
Na 0.340 0.624 0.792
Na 0.666 0.616 0.450
Na 0.836 0.120 0.282
Na 0.835 0.367 0.532
Na 0.661 0.360 0.198
Li 0.328 0.863 0.047
Li 0.496 0.121 0.600
Li 0.330 0.121 0.275
Li 0.335 0.369 0.533
Li 0.178 0.371 0.223
Cu 0.297 0.306 0.840
Cu 0.414 0.040 0.918
Cu 0.008 0.200 0.966
Cu 0.687 0.334 0.859
Ag 0.156 0.865 0.694
Ag 0.993 0.121 0.610
Cl 0.673 0.623 0.953
Cl 0.661 0.871 0.198
Cl 0.176 0.879 0.201
Cl 0.181 0.639 0.958
Cl 0.834 0.617 0.284
Cl 0.341 0.883 0.540
Cl 0.831 0.872 0.532
Cl 0.330 0.609 0.281
Cl 0.504 0.620 0.619
Cl 0.509 0.880 0.878
Cl 0.026 0.880 0.874
Cl 0.001 0.617 0.616
Cl 0.644 0.119 0.443
Cl 0.184 0.375 0.689
Cl 0.642 0.364 0.683
Cl 0.182 0.127 0.452
Cl 0.818 0.129 0.767
Cl 0.326 0.361 0.033
Cl 0.857 0.362 0.049
Cl 0.371 0.140 0.785
Cl 0.490 0.109 0.122
Cl 0.485 0.362 0.366
Cl 0.018 0.370 0.371
Cl 0.028 0.134 0.128
Na has 6 Cl at 2.69–2.86 Å; Li has 6 Cl at 2.43–2.89 Å; Cu has 3 Cl at 2.16–2.55 Å; Ag has 6 Cl at 2.68–2.99 Å.
By those neighbours, the Na polyhedra share corners and edges with one another and form a three-dimensional network; the Li polyhedra share edges with one another and form isolated groups; the Cu polyhedra share corners with one another and form isolated groups; the Ag polyhedra share edges with one another and form isolated groups. All the bonds between cations and anions together form a three-dimensional network.

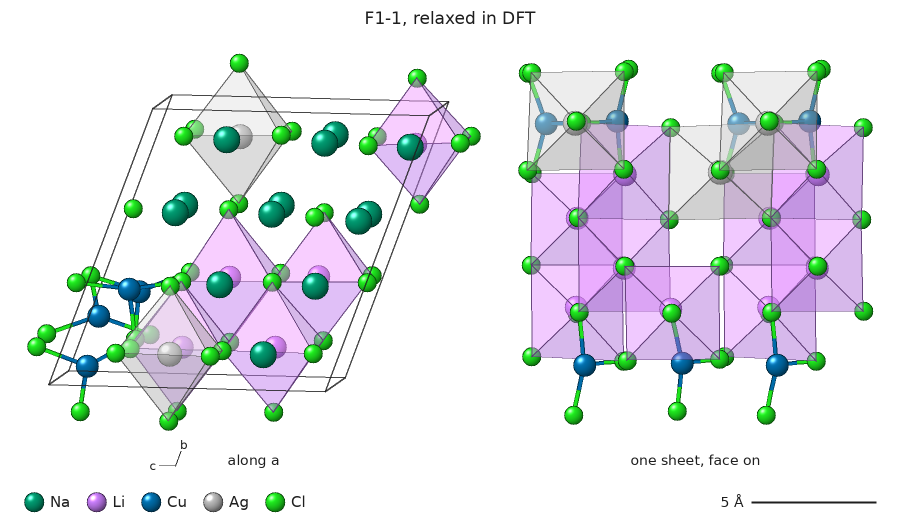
F1-1, relaxed in DFT, seen along a (left) and as one sheet, face on (right), with its conventional cell outlined. Polyhedra are drawn round Li and Ag, and the bonds of Na are left out.

Volume 20.24 Å³/atom. Energy 0.0 meV/atom above DFT's lowest, where the learned potential had 0.0 above its own lowest of these.
On the final k-mesh, 4×2×2, the largest force is 0.027 eV/Å.
The gap is 2.52 eV, and the smallest direct one 2.53 eV.
The valence top lies at k = (0.500, 0.500, 0.500) in the calculated cell's axes, and is 89% Cu d and 8% Cl p. Its inverse masses along x, y and z are 0.03, 0.01 and 0.03 per electron mass.
The conduction bottom lies at k = (0.000, 0.000, 0.000) in the calculated cell's axes, and is 27% Cl s, 18% Cu s, 17% Ag s, 13% Cu d and 12% Cl p. Its inverse masses along x, y and z are 1.87, 1.83 and 1.64 per electron mass.
The relaxation and the bands in r²SCAN+rVV10 took 48.27 CPU core-hours.
In our DFT code, on that code's own k-mesh, r²SCAN without rVV10 gives a gap of 2.56 eV and the hybrid with 34.8% exact exchange 5.97 eV. That share is 1/ε∞, with ε∞ = 2.88 from r²SCAN's linear response for this state. Adding the shift gives 5.92 eV.
The density of states per eV and atom, smeared by 0.1 eV, against the energy in eV from the valence top. An orbital's share counts only what lies in the atoms' spheres. Energies with no states are left out. Columns: total, Cl p, Cu d, Ag d.
-6.4: 0.01 0.00 0.00 0.00
-6.2: 0.16 0.04 0.01 0.00
-6.0: 0.04 0.01 0.00 0.00
-5.8: 0.06 0.02 0.00 0.00
-5.6: 0.34 0.10 0.01 0.01
-5.4: 0.25 0.07 0.01 0.00
-5.2: 0.33 0.10 0.01 0.01
-5.0: 0.68 0.20 0.02 0.04
-4.8: 1.02 0.30 0.03 0.07
-4.6: 1.11 0.34 0.03 0.07
-4.4: 1.07 0.33 0.03 0.06
-4.2: 0.98 0.31 0.03 0.05
-4.0: 0.99 0.33 0.03 0.04
-3.8: 1.09 0.37 0.03 0.05
-3.6: 1.19 0.41 0.03 0.06
-3.4: 1.47 0.53 0.03 0.07
-3.2: 1.66 0.61 0.03 0.09
-3.0: 1.47 0.53 0.02 0.13
-2.8: 1.23 0.40 0.02 0.23
-2.6: 0.82 0.22 0.01 0.26
-2.4: 0.26 0.07 0.00 0.10
-2.2: 0.02 0.00 0.00 0.01
-2.0: 0.24 0.04 0.02 0.12
-1.8: 0.19 0.03 0.01 0.09
-1.6: 0.33 0.05 0.06 0.14
-1.4: 0.26 0.02 0.14 0.05
-1.2: 0.22 0.01 0.18 0.01
-1.0: 0.65 0.02 0.56 0.01
-0.8: 0.80 0.03 0.68 0.01
-0.6: 0.84 0.04 0.70 0.01
-0.4: 0.65 0.04 0.52 0.01
-0.2: 0.52 0.04 0.41 0.00
0.0: 0.27 0.02 0.20 0.00
0.2: 0.02 0.00 0.02 0.00
2.6: 0.01 0.00 0.00 0.00
2.8: 0.06 0.01 0.00 0.00
3.0: 0.07 0.01 0.00 0.00
3.2: 0.05 0.01 0.00 0.00
3.4: 0.04 0.00 0.00 0.00
3.6: 0.14 0.01 0.00 0.00
3.8: 0.12 0.01 0.00 0.00
4.0: 0.11 0.01 0.00 0.00
4.2: 0.10 0.01 0.00 0.00
4.4: 0.17 0.01 0.00 0.00
4.6: 0.20 0.01 0.00 0.00
4.8: 0.20 0.01 0.00 0.00
5.0: 0.21 0.01 0.00 0.00
5.2: 0.24 0.01 0.00 0.00
5.4: 0.34 0.02 0.00 0.00
5.6: 0.31 0.01 0.00 0.00
5.8: 0.38 0.02 0.00 0.00
6.0: 0.51 0.02 0.00 0.00

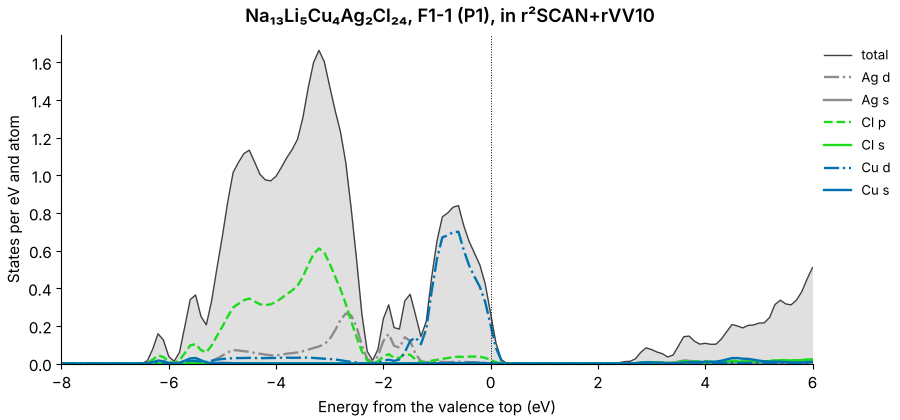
Density of states of F1-1, smeared by 0.1 eV. The gap on the k-mesh is 2.52 eV. The valence top has most weight on Cu d, and the conduction bottom on Cl s. No bands along a path were calculated for this cell of 48 atoms.

F1-172, an ordering of polymorph F1, has 48 atoms in the cell that was calculated.
Its relaxation, from the learned potential's structure, with the volume in Å³/atom, the pressure in GPa, the largest force in eV/Å and the energy in meV/atom above the last step's:
20.544 -0.44 0.224 +2.17
20.135 +0.13 0.220 +1.85
20.208 +0.09 0.127 +0.87
20.259 +0.09 0.078 +0.52
20.272 +0.10 0.162 +0.40
20.342 +0.03 0.250 +0.36
20.314 +0.06 0.235 +0.16
20.239 +0.14 0.264 +0.41
20.284 +0.08 0.071 +0.06
20.294 +0.09 0.134 +0.06
20.291 +0.11 0.023 0.00
Relaxed:
P1; a 7.754, b 12.103, c 12.203, α 66.6, β 71.6, γ 71.8
Na 0.192 0.370 0.467
Na 0.036 0.374 0.798
Na 0.114 0.617 0.892
Na 0.950 0.623 0.211
Na 0.284 0.619 0.552
Na 0.616 0.618 0.888
Na 0.037 0.875 0.300
Na 0.363 0.867 0.643
Na 0.453 0.630 0.212
Na 0.782 0.618 0.555
Na 0.453 0.122 0.716
Na 0.525 0.873 0.314
Na 0.617 0.121 0.393
Li 0.711 0.871 0.950
Li 0.952 0.119 0.710
Li 0.869 0.869 0.639
Li 0.705 0.371 0.474
Li 0.523 0.365 0.808
Cu 0.638 0.352 0.137
Cu 0.493 0.085 0.062
Cu 0.946 0.056 0.047
Cu 0.059 0.294 0.158
Ag 0.113 0.121 0.384
Ag 0.214 0.875 0.962
Cl 0.280 0.635 0.048
Cl 0.555 0.873 0.795
Cl 0.016 0.881 0.796
Cl 0.774 0.646 0.042
Cl 0.449 0.613 0.722
Cl 0.186 0.871 0.476
Cl 0.706 0.872 0.476
Cl 0.948 0.629 0.715
Cl 0.117 0.624 0.381
Cl 0.375 0.896 0.125
Cl 0.845 0.880 0.135
Cl 0.618 0.619 0.386
Cl 0.792 0.121 0.554
Cl 0.539 0.373 0.314
Cl 0.004 0.375 0.305
Cl 0.275 0.120 0.557
Cl 0.929 0.130 0.198
Cl 0.698 0.368 0.950
Cl 0.211 0.364 0.962
Cl 0.439 0.132 0.226
Cl 0.632 0.123 0.870
Cl 0.855 0.364 0.633
Cl 0.382 0.371 0.631
Cl 0.106 0.126 0.859
Na has 6 Cl at 2.67–2.89 Å; Li has 6 Cl at 2.45–2.82 Å; Cu has 2 or 3 Cl at 2.13–2.48 Å; Ag has 6 Cl at 2.61–2.99 Å.
By those neighbours, the Na polyhedra share corners and edges with one another and form a three-dimensional network; the Li polyhedra share corners and edges with one another and form isolated groups; the Cu polyhedra share corners with one another and form isolated groups; no two Ag share an anion. All the bonds between cations and anions together form a three-dimensional network.

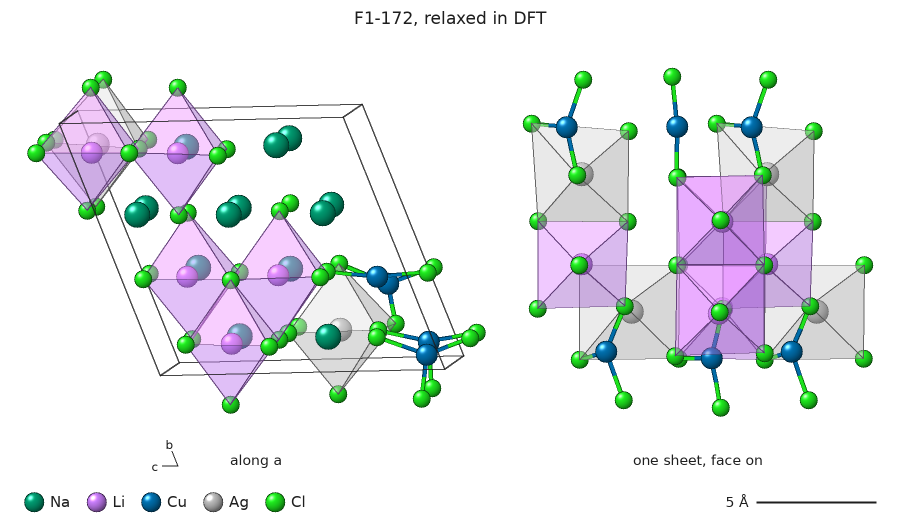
F1-172, relaxed in DFT, seen along a (left) and as one sheet, face on (right), with its conventional cell outlined. Polyhedra are drawn round Li and Ag, and the bonds of Na are left out.

Volume 20.29 Å³/atom. Energy +3.5 meV/atom above DFT's lowest, where the learned potential had +3.0 above its own lowest of these.
On the final k-mesh, 4×2×2, the largest force is 0.023 eV/Å.
The gap is 2.76 eV, and direct to within 0.005 eV.
The valence top lies at k = (0.000, 0.500, 0.500) in the calculated cell's axes, and is 86% Cu d and 10% Cl p. Its inverse masses along x, y and z are 0.04, 0.00 and 0.07 per electron mass.
The conduction bottom lies at k = (0.000, 0.000, 0.000) in the calculated cell's axes, and is 27% Cl s, 17% Cu s, 16% Cu d, 16% Ag s and 12% Cl p. Its inverse masses along x, y and z are 1.85, 1.69 and 1.90 per electron mass.
The relaxation and the bands in r²SCAN+rVV10 took 52.55 CPU core-hours.
In our DFT code, on that code's own k-mesh, r²SCAN without rVV10 gives a gap of 2.80 eV and the hybrid with 34.8% exact exchange 6.11 eV. That share is 1/ε∞, with ε∞ = 2.88 from r²SCAN's linear response for F1-1. Adding the shift gives 6.07 eV.
The density of states per eV and atom, smeared by 0.1 eV, against the energy in eV from the valence top. An orbital's share counts only what lies in the atoms' spheres. Energies with no states are left out. Columns: total, Cl p, Cu d, Ag d.
-6.0: 0.02 0.01 0.00 0.00
-5.8: 0.17 0.05 0.01 0.00
-5.6: 0.25 0.07 0.02 0.00
-5.4: 0.28 0.08 0.02 0.01
-5.2: 0.13 0.04 0.00 0.00
-5.0: 0.41 0.12 0.02 0.02
-4.8: 0.88 0.26 0.03 0.05
-4.6: 1.05 0.31 0.02 0.06
-4.4: 1.05 0.32 0.03 0.05
-4.2: 1.13 0.35 0.03 0.06
-4.0: 1.02 0.33 0.03 0.05
-3.8: 1.01 0.33 0.03 0.05
-3.6: 1.16 0.39 0.03 0.06
-3.4: 1.30 0.46 0.03 0.06
-3.2: 1.51 0.55 0.03 0.08
-3.0: 1.68 0.62 0.03 0.10
-2.8: 1.46 0.53 0.02 0.13
-2.6: 0.98 0.29 0.01 0.24
-2.4: 0.67 0.15 0.01 0.27
-2.2: 0.09 0.02 0.00 0.04
-2.0: 0.02 0.00 0.00 0.01
-1.8: 0.26 0.04 0.01 0.13
-1.6: 0.18 0.03 0.01 0.09
-1.4: 0.32 0.05 0.03 0.15
-1.2: 0.16 0.01 0.10 0.03
-1.0: 0.56 0.01 0.48 0.01
-0.8: 0.93 0.03 0.79 0.01
-0.6: 1.15 0.05 0.96 0.01
-0.4: 0.60 0.03 0.48 0.01
-0.2: 0.37 0.03 0.28 0.01
0.0: 0.41 0.03 0.30 0.00
0.2: 0.03 0.00 0.02 0.00
2.8: 0.01 0.00 0.00 0.00
3.0: 0.04 0.00 0.00 0.00
3.2: 0.08 0.01 0.00 0.00
3.4: 0.10 0.01 0.00 0.00
3.6: 0.13 0.01 0.00 0.00
3.8: 0.07 0.01 0.00 0.00
4.0: 0.15 0.01 0.01 0.00
4.2: 0.08 0.01 0.00 0.00
4.4: 0.14 0.01 0.01 0.00
4.6: 0.17 0.01 0.00 0.00
4.8: 0.24 0.02 0.01 0.00
5.0: 0.26 0.02 0.00 0.00
5.2: 0.23 0.01 0.00 0.00
5.4: 0.32 0.02 0.00 0.00
5.6: 0.35 0.02 0.00 0.00
5.8: 0.35 0.02 0.00 0.00
6.0: 0.36 0.02 0.00 0.00

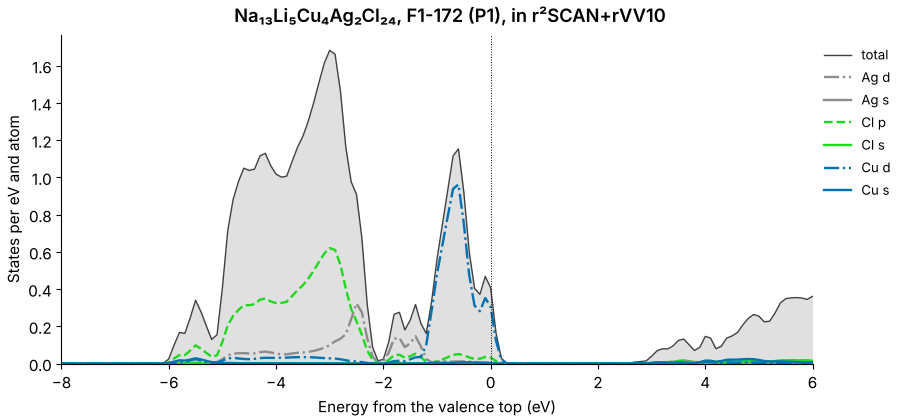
Density of states of F1-172, smeared by 0.1 eV. The gap on the k-mesh is 2.76 eV. The valence top has most weight on Cu d, and the conduction bottom on Cl s. No bands along a path were calculated for this cell of 48 atoms.

F1-2679, an ordering of polymorph F1, has 48 atoms in the cell that was calculated.
Relaxed:
P1; a 7.743, b 12.196, c 12.205, α 101.7, β 108.0, γ 108.2
Na 0.327 0.868 0.039
Na 0.331 0.124 0.272
Na 0.351 0.377 0.545
Na 0.165 0.376 0.213
Na 0.495 0.866 0.361
Na 0.166 0.622 0.455
Na 0.501 0.624 0.116
Na 0.677 0.875 0.711
Na 0.990 0.865 0.365
Na 0.336 0.619 0.791
Na 0.829 0.374 0.546
Na 0.683 0.371 0.205
Na 0.990 0.116 0.611
Li 0.973 0.606 0.084
Li 0.843 0.621 0.802
Li 0.851 0.870 0.038
Li 0.660 0.618 0.453
Li 0.714 0.285 0.840
Cu 0.426 0.068 0.529
Cu 0.283 0.308 0.857
Cu 0.456 0.046 0.904
Cu 0.062 0.200 0.957
Ag 0.831 0.123 0.265
Ag 0.148 0.869 0.708
Cl 0.693 0.642 0.961
Cl 0.678 0.879 0.199
Cl 0.157 0.870 0.201
Cl 0.161 0.624 0.956
Cl 0.829 0.620 0.292
Cl 0.336 0.881 0.548
Cl 0.827 0.868 0.533
Cl 0.348 0.623 0.295
Cl 0.510 0.627 0.619
Cl 0.520 0.878 0.882
Cl 0.993 0.862 0.872
Cl 0.992 0.624 0.621
Cl 0.657 0.121 0.451
Cl 0.166 0.369 0.702
Cl 0.681 0.396 0.713
Cl 0.172 0.123 0.452
Cl 0.818 0.124 0.776
Cl 0.346 0.372 0.052
Cl 0.856 0.388 0.046
Cl 0.366 0.149 0.784
Cl 0.499 0.121 0.105
Cl 0.506 0.377 0.371
Cl 0.001 0.365 0.378
Cl 0.005 0.117 0.103
Na has 6 Cl at 2.64–2.90 Å; Li has 3 to 6 Cl at 2.26–2.87 Å (uncounted ones from 2.91); Cu has 3 Cl at 2.19–2.32 Å; Ag has 6 Cl at 2.64–3.09 Å.
By those neighbours, the Na polyhedra share corners and edges with one another and form a three-dimensional network; the Li polyhedra share corners and edges with one another and form isolated groups; the Cu polyhedra share corners with one another and form isolated groups; no two Ag share an anion. All the bonds between cations and anions together form a three-dimensional network.
Volume 20.48 Å³/atom. Energy +12.0 meV/atom above DFT's lowest, where the learned potential had +12.8 above its own lowest of these.
On the final k-mesh, 4×2×2, the largest force is 0.025 eV/Å.
The gap is 2.53 eV, and the smallest direct one 2.57 eV.
The valence top lies at k = (0.000, 0.000, 0.500) in the calculated cell's axes, and is 86% Cu d and 10% Cl p. Its inverse masses along x, y and z are 0.22, 0.06 and 0.27 per electron mass.
The conduction bottom lies at k = (0.000, 0.000, 0.000) in the calculated cell's axes, and is 25% Cl s, 24% Cu s, 16% Ag s, 12% Cl p and 12% Cu d. Its inverse masses along x, y and z are 2.08, 1.60 and 1.97 per electron mass.
The relaxation and the bands in r²SCAN+rVV10 took 10439 s on 60 CPU cores (Intel(R) Xeon(R) Processor).
In our DFT code, on that code's own k-mesh, r²SCAN without rVV10 gives a gap of 2.57 eV and the hybrid with 34.8% exact exchange 5.90 eV. That share is 1/ε∞, with ε∞ = 2.88 from r²SCAN's linear response for F1-1, since this one's own ε∞ wasn't calculated. Adding the shift gives 5.86 eV.

F1-357, an ordering of polymorph F1, has 48 atoms in the cell that was calculated.
Its relaxation, from the learned potential's structure, with the volume in Å³/atom, the pressure in GPa, the largest force in eV/Å and the energy in meV/atom above the last step's:
20.494 +0.42 1.218 +26.16
20.087 +1.04 1.226 +25.43
20.115 +0.75 0.827 +13.03
20.147 +0.53 0.530 +7.14
20.184 +0.39 0.343 +4.02
20.188 +0.27 0.184 +2.67
20.242 +0.12 0.116 +2.03
20.288 +0.06 0.101 +1.96
20.297 +0.06 0.070 +1.80
20.270 +0.12 0.171 +2.01
20.246 +0.10 0.101 +1.66
20.239 +0.12 0.177 +1.48
20.262 +0.10 0.161 +1.40
20.273 +0.08 0.144 +0.95
20.284 +0.07 0.265 +1.00
20.299 +0.04 0.325 +1.25
20.289 +0.08 0.232 +0.75
20.292 +0.04 0.227 +0.50
20.257 +0.11 0.238 +0.73
20.256 +0.14 0.108 +0.43
20.272 +0.07 0.225 +0.29
20.261 +0.10 0.115 +0.16
20.257 +0.11 0.105 +0.18
20.252 +0.11 0.108 +0.06
20.263 +0.12 0.068 +0.10
20.267 +0.13 0.061 +0.03
20.286 +0.08 0.098 +0.09
20.273 +0.12 0.027 0.00
Relaxed:
P1; a 7.709, b 12.150, c 12.168, α 100.8, β 108.3, γ 108.5
Na 0.832 0.781 0.625
Na 0.009 0.896 0.379
Na 0.165 0.209 0.379
Na 0.506 0.639 0.125
Na 0.835 0.546 0.380
Na 0.501 0.885 0.372
Na 0.334 0.292 0.134
Na 0.009 0.643 0.133
Na 0.335 0.545 0.383
Na 0.175 0.729 0.878
Na 0.330 0.796 0.634
Na 0.844 0.298 0.136
Na 0.010 0.405 0.880
Li 0.686 0.970 0.135
Li 0.680 0.729 0.885
Li 0.163 0.972 0.126
Li 0.674 0.205 0.396
Li 0.168 0.463 0.627
Cu 0.730 0.145 0.697
Cu 0.519 0.067 0.929
Cu 0.949 0.037 0.800
Cu 0.219 0.151 0.724
Ag 0.516 0.396 0.879
Ag 0.649 0.454 0.631
Cl 0.339 0.051 0.358
Cl 0.339 0.810 0.123
Cl 0.837 0.810 0.121
Cl 0.815 0.050 0.360
Cl 0.170 0.718 0.381
Cl 0.669 0.464 0.127
Cl 0.170 0.468 0.129
Cl 0.668 0.714 0.377
Cl 0.507 0.374 0.380
Cl 0.490 0.119 0.110
Cl 0.993 0.124 0.125
Cl 0.997 0.378 0.389
Cl 0.345 0.559 0.872
Cl 0.833 0.299 0.626
Cl 0.303 0.296 0.630
Cl 0.840 0.569 0.883
Cl 0.166 0.231 0.888
Cl 0.661 0.949 0.624
Cl 0.162 0.961 0.629
Cl 0.660 0.215 0.862
Cl 0.514 0.879 0.880
Cl 0.494 0.625 0.636
Cl 0.005 0.619 0.630
Cl 0.985 0.885 0.878
Na has 6 Cl at 2.66–3.01 Å; Li has 5 or 6 Cl at 2.47–2.80 Å; Cu has 3 Cl at 2.20–2.32 Å; Ag has 6 Cl at 2.68–2.86 Å.
By those neighbours, the Na polyhedra share corners and edges with one another and form a three-dimensional network; the Li polyhedra share corners and edges with one another and form sheets; the Cu polyhedra share corners with one another and form isolated groups; the Ag polyhedra share edges with one another and form isolated groups. All the bonds between cations and anions together form a three-dimensional network.

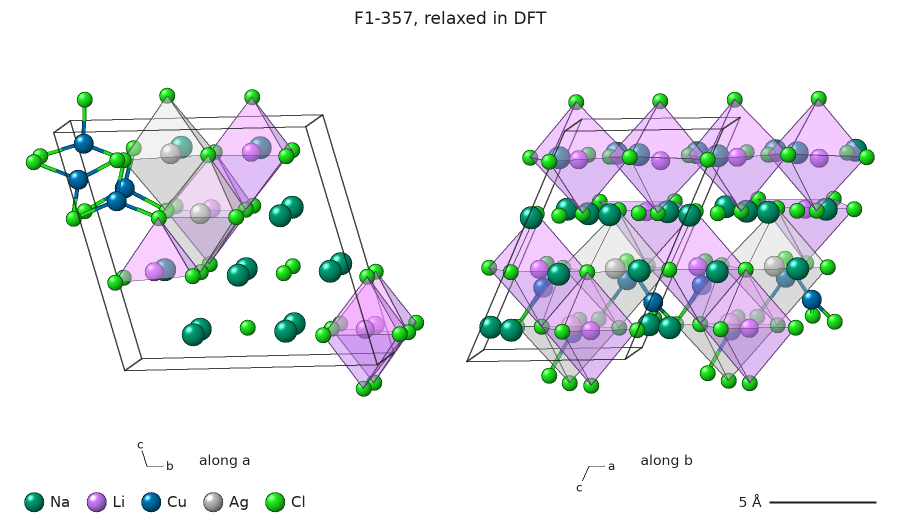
F1-357, relaxed in DFT, seen along a (left) and along b (right), with its conventional cell outlined. Polyhedra are drawn round Li and Ag, and the bonds of Na are left out.

Volume 20.27 Å³/atom. Energy +5.5 meV/atom above DFT's lowest, where the learned potential had +5.7 above its own lowest of these.
On the final k-mesh, 4×2×2, the largest force is 0.029 eV/Å.
The gap is 2.62 eV, and direct to within 0.005 eV.
The valence top lies at k = (0.000, 0.000, 0.500) in the calculated cell's axes, and is 87% Cu d and 10% Cl p. Its inverse masses along x, y and z are 0.07, 0.01 and 0.03 per electron mass.
The conduction bottom lies at k = (0.000, 0.000, 0.000) in the calculated cell's axes, and is 27% Cl s, 21% Cu s, 14% Cu d, 14% Ag s and 13% Cl p. Its inverse masses along x, y and z are 1.94, 1.58 and 1.86 per electron mass.
The relaxation and the bands in r²SCAN+rVV10 took 10431 s on 60 CPU cores (Intel(R) Xeon(R) Processor).
In our DFT code, on that code's own k-mesh, r²SCAN without rVV10 gives a gap of 2.67 eV and the hybrid with 34.8% exact exchange 6.03 eV. That share is 1/ε∞, with ε∞ = 2.88 from r²SCAN's linear response for F1-1, since this one's own ε∞ wasn't calculated. Adding the shift gives 5.98 eV.
The density of states per eV and atom, smeared by 0.1 eV, against the energy in eV from the valence top. An orbital's share counts only what lies in the atoms' spheres. Energies with no states are left out. Columns: total, Ag d, Cl p, Cu d.
-6.2: 0.03 0.00 0.01 0.00
-6.0: 0.19 0.00 0.05 0.01
-5.8: 0.19 0.00 0.05 0.01
-5.6: 0.25 0.01 0.07 0.01
-5.4: 0.18 0.00 0.05 0.01
-5.2: 0.19 0.01 0.06 0.01
-5.0: 0.55 0.03 0.16 0.03
-4.8: 0.74 0.04 0.22 0.03
-4.6: 0.99 0.07 0.29 0.04
-4.4: 1.06 0.06 0.32 0.04
-4.2: 0.99 0.05 0.31 0.03
-4.0: 1.03 0.05 0.33 0.03
-3.8: 1.02 0.04 0.34 0.03
-3.6: 1.04 0.05 0.35 0.03
-3.4: 1.18 0.05 0.41 0.03
-3.2: 1.47 0.06 0.53 0.03
-3.0: 1.52 0.09 0.56 0.03
-2.8: 1.19 0.11 0.43 0.02
-2.6: 1.22 0.22 0.40 0.01
-2.4: 0.90 0.28 0.24 0.01
-2.2: 0.32 0.14 0.07 0.00
-2.0: 0.02 0.01 0.00 0.00
-1.8: 0.18 0.08 0.03 0.02
-1.6: 0.45 0.14 0.05 0.16
-1.4: 0.53 0.13 0.05 0.24
-1.2: 0.38 0.05 0.02 0.25
-1.0: 0.57 0.01 0.02 0.48
-0.8: 0.75 0.01 0.03 0.63
-0.6: 0.91 0.02 0.05 0.73
-0.4: 0.48 0.01 0.03 0.38
-0.2: 0.46 0.01 0.03 0.36
0.0: 0.26 0.00 0.02 0.20
0.2: 0.02 0.00 0.00 0.01
2.6: 0.01 0.00 0.00 0.00
2.8: 0.02 0.00 0.00 0.00
3.0: 0.08 0.00 0.01 0.00
3.2: 0.04 0.00 0.00 0.00
3.4: 0.03 0.00 0.00 0.00
3.6: 0.08 0.00 0.01 0.00
3.8: 0.11 0.00 0.01 0.00
4.0: 0.19 0.00 0.02 0.01
4.2: 0.21 0.00 0.02 0.01
4.4: 0.09 0.00 0.01 0.00
4.6: 0.12 0.00 0.01 0.00
4.8: 0.21 0.00 0.01 0.00
5.0: 0.25 0.00 0.02 0.00
5.2: 0.26 0.00 0.01 0.00
5.4: 0.27 0.00 0.01 0.00
5.6: 0.31 0.00 0.02 0.00
5.8: 0.36 0.00 0.02 0.00
6.0: 0.44 0.00 0.02 0.00
6.2: 0.47 0.00 0.02 0.00
6.4: 0.55 0.00 0.02 0.00
6.6: 0.58 0.00 0.02 0.00
6.8: 0.60 0.00 0.03 0.00
7.0: 0.56 0.00 0.03 0.00
7.2: 0.51 0.00 0.03 0.00
7.4: 0.59 0.00 0.04 0.01
7.6: 0.60 0.00 0.04 0.01
7.8: 0.78 0.00 0.05 0.01
8.0: 0.83 0.00 0.06 0.01
8.2: 0.93 0.00 0.06 0.01
8.4: 0.95 0.00 0.07 0.01

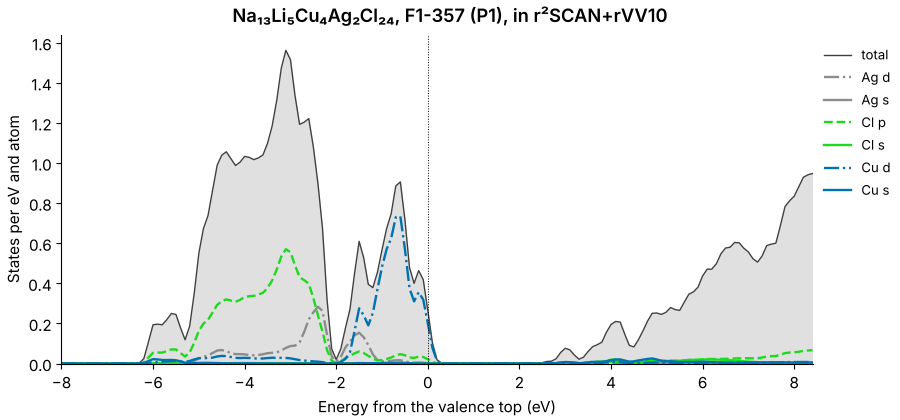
Density of states of F1-357, smeared by 0.1 eV. The gap on the k-mesh is 2.62 eV. The valence top has most weight on Cu d, and the conduction bottom on Cl s. No bands along a path were calculated for this cell of 48 atoms.

F1-SQS, a special quasirandom structure of polymorph F1, has 48 atoms in the cell that was calculated.
Relaxed:
P1; a 7.695, b 12.053, c 12.187, α 67.0, β 71.8, γ 72.8
Na 0.860 0.618 0.886
Na 0.865 0.135 0.388
Na 0.038 0.775 0.386
Na 0.955 0.701 0.138
Na 0.620 0.358 0.139
Na 0.207 0.445 0.384
Na 0.542 0.273 0.882
Na 0.269 0.526 0.635
Na 0.448 0.197 0.635
Na 0.714 0.956 0.882
Na 0.092 0.870 0.639
Na 0.455 0.708 0.133
Na 0.369 0.618 0.887
Li 0.262 0.050 0.111
Li 0.779 0.533 0.636
Li 0.827 0.034 0.112
Li 0.705 0.446 0.381
Li 0.238 0.946 0.871
Cu 0.006 0.297 0.871
Cu 0.928 0.237 0.602
Cu 0.449 0.018 0.332
Cu 0.511 0.885 0.547
Ag 0.118 0.362 0.135
Ag 0.541 0.774 0.382
Cl 0.726 0.962 0.381
Cl 0.453 0.180 0.144
Cl 0.955 0.189 0.136
Cl 0.183 0.958 0.383
Cl 0.540 0.295 0.387
Cl 0.779 0.535 0.141
Cl 0.287 0.532 0.133
Cl 0.016 0.302 0.381
Cl 0.861 0.608 0.394
Cl 0.629 0.881 0.137
Cl 0.122 0.877 0.134
Cl 0.373 0.612 0.384
Cl 0.178 0.425 0.886
Cl 0.453 0.693 0.639
Cl 0.944 0.689 0.635
Cl 0.698 0.447 0.881
Cl 0.042 0.786 0.887
Cl 0.307 0.014 0.644
Cl 0.811 0.068 0.637
Cl 0.532 0.789 0.889
Cl 0.369 0.106 0.890
Cl 0.086 0.350 0.640
Cl 0.613 0.381 0.629
Cl 0.895 0.123 0.896
Na has 6 Cl at 2.57–3.10 Å; Li has 4 or 6 Cl at 2.37–2.88 Å (uncounted ones from 2.89); Cu has 3 or 4 Cl at 2.20–2.54 Å; Ag has 6 Cl at 2.63–3.01 Å.
By those neighbours, the Na polyhedra share corners and edges with one another and form a three-dimensional network; the Li polyhedra share edges with one another and form isolated groups; the Cu polyhedra share corners with one another and form isolated groups; no two Ag share an anion. All the bonds between cations and anions together form a three-dimensional network.
Volume 20.19 Å³/atom. Energy +12.6 meV/atom above DFT's lowest, where the learned potential had +12.9 above its own lowest of these.
On the final k-mesh, 3×2×2, the largest force is 0.029 eV/Å.
The gap is 1.84 eV, and the smallest direct one 1.86 eV.
The valence top lies at k = (0.000, 0.500, 0.500) in the calculated cell's axes, and is 89% Cu d and 9% Cl p. Its inverse masses along x, y and z are 0.18, 0.06 and 0.15 per electron mass.
The conduction bottom lies at k = (0.000, 0.000, 0.000) in the calculated cell's axes, and is 20% Cl s, 20% Cu d, 18% Cu s, 16% Cl p and 15% Ag s. Its inverse masses along x, y and z are 2.15, 1.23 and 1.26 per electron mass.
The relaxation and the bands in r²SCAN+rVV10 took 48.13 CPU core-hours.
In our DFT code, on that code's own k-mesh, r²SCAN without rVV10 gives a gap of 1.87 eV and the hybrid with 34.8% exact exchange 5.30 eV. That share is 1/ε∞, with ε∞ = 2.88 from r²SCAN's linear response for F1-1. Adding the shift gives 5.27 eV.

F2-1, one ordering of polymorph F3, has 48 atoms in the cell that was calculated.
Its relaxation, from the learned potential's structure, with the volume in Å³/atom, the pressure in GPa, the largest force in eV/Å and the energy in meV/atom above the last step's:
20.339 -0.47 0.188 +1.06
19.935 +0.12 0.188 +0.66
20.029 +0.10 0.019 0.00
Relaxed:
P1; a 7.673, b 12.119, c 12.179, α 66.3, β 71.8, γ 71.7
Na 0.764 0.967 0.008
Na 0.189 0.714 0.931
Na 0.758 0.453 0.522
Na 0.424 0.967 0.672
Na 0.431 0.454 0.186
Na 0.682 0.208 0.435
Na 0.090 0.461 0.850
Na 0.363 0.210 0.093
Na 0.096 0.959 0.344
Na 0.927 0.464 0.182
Na 0.598 0.460 0.843
Na 0.524 0.711 0.263
Na 0.867 0.708 0.598
Li 0.495 0.188 0.777
Li 0.927 0.960 0.683
Li 0.162 0.228 0.423
Li 0.011 0.211 0.761
Li 0.258 0.458 0.514
Cu 0.893 0.213 0.096
Cu 0.666 0.735 0.903
Cu 0.386 0.709 0.599
Cu 0.999 0.695 0.284
Ag 0.254 0.950 0.018
Ag 0.599 0.959 0.350
Cl 0.885 0.196 0.594
Cl 0.519 0.710 0.760
Cl 0.963 0.712 0.798
Cl 0.346 0.223 0.607
Cl 0.774 0.416 0.031
Cl 0.771 0.957 0.522
Cl 0.589 0.460 0.354
Cl 0.604 0.968 0.834
Cl 0.474 0.200 0.295
Cl 0.163 0.707 0.397
Cl 0.678 0.713 0.435
Cl 0.024 0.210 0.272
Cl 0.396 0.504 0.659
Cl 0.430 0.960 0.176
Cl 0.264 0.461 0.014
Cl 0.250 0.913 0.537
Cl 0.188 0.209 0.918
Cl 0.892 0.717 0.126
Cl 0.429 0.706 0.067
Cl 0.672 0.217 0.893
Cl 0.101 0.450 0.359
Cl 0.093 0.968 0.839
Cl 0.941 0.455 0.677
Cl 0.910 0.011 0.162
Na has 6 Cl at 2.66–2.90 Å; Li has 4 or 6 Cl at 2.40–2.74 Å; Cu has 3 or 4 Cl at 2.21–2.62 Å (uncounted ones from 2.66); Ag has 6 Cl at 2.64–2.96 Å.
By those neighbours, the Na polyhedra share corners and edges with one another and form a three-dimensional network; the Li polyhedra share corners and edges with one another and form chains; the Cu polyhedra share corners with one another and form isolated groups; the Ag polyhedra share corners with one another and form chains. All the bonds between cations and anions together form a three-dimensional network.

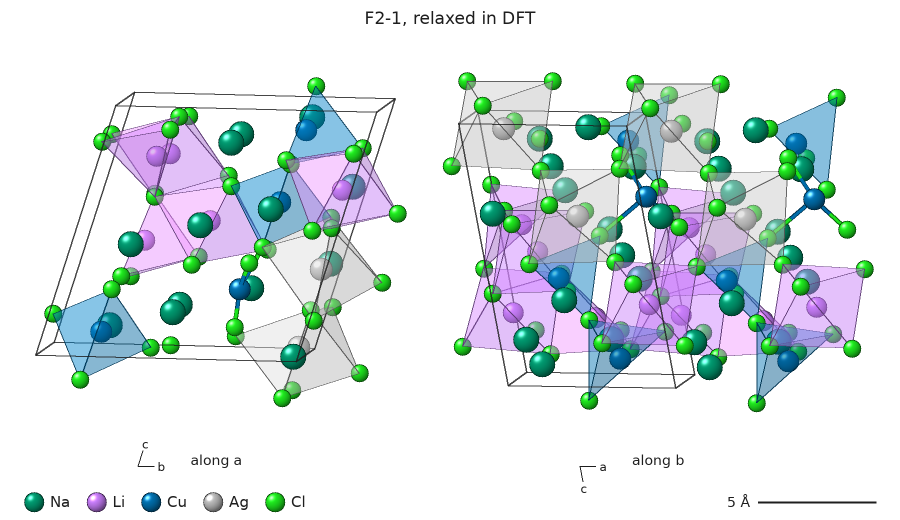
F2-1, relaxed in DFT, seen along a (left) and along b (right), with its conventional cell outlined. Polyhedra are drawn round Li, Cu and Ag where four to nine neighbours enclose it, and the bonds of Na are left out.

Volume 20.03 Å³/atom. Energy +2.4 meV/atom above DFT's lowest, where the learned potential had +1.1 above its own lowest of these.
On the final k-mesh, 3×2×2, the largest force is 0.019 eV/Å.
The gap is 2.27 eV, and the smallest direct one 2.36 eV.
The valence top lies at k = (0.333, 0.000, 0.000) in the calculated cell's axes, and is 86% Cu d and 11% Cl p. Its inverse masses along x, y and z are 0.21, 0.05 and 0.16 per electron mass.
The conduction bottom lies at k = (0.000, 0.000, 0.000) in the calculated cell's axes, and is 30% Cl s, 24% Ag s, 13% Cu s, 12% Cu d and 10% Cl p. Its inverse masses along x, y and z are 2.10, 1.91 and 1.84 per electron mass.
The relaxation and the bands in r²SCAN+rVV10 took 76.37 CPU core-hours.
In our DFT code, on that code's own k-mesh, r²SCAN without rVV10 gives a gap of 2.31 eV and the hybrid with 34.8% exact exchange 5.55 eV. That share is 1/ε∞, with ε∞ = 2.88 from r²SCAN's linear response for F1-1, since this one's own ε∞ wasn't calculated. Adding the shift gives 5.51 eV.
The density of states per eV and atom, smeared by 0.1 eV, against the energy in eV from the valence top. An orbital's share counts only what lies in the atoms' spheres. Energies with no states are left out. Columns: total, Cl p, Cu d, Ag d.
-6.2: 0.04 0.01 0.00 0.00
-6.0: 0.18 0.05 0.00 0.00
-5.8: 0.24 0.07 0.01 0.00
-5.6: 0.39 0.11 0.01 0.01
-5.4: 0.43 0.12 0.01 0.02
-5.2: 0.87 0.25 0.01 0.05
-5.0: 1.19 0.36 0.02 0.06
-4.8: 1.16 0.36 0.03 0.05
-4.6: 1.09 0.35 0.04 0.04
-4.4: 1.05 0.35 0.04 0.04
-4.2: 1.13 0.38 0.04 0.05
-4.0: 1.21 0.42 0.03 0.06
-3.8: 1.43 0.52 0.03 0.06
-3.6: 1.59 0.60 0.03 0.06
-3.4: 1.55 0.60 0.02 0.07
-3.2: 1.10 0.41 0.01 0.08
-3.0: 0.73 0.19 0.01 0.23
-2.8: 0.74 0.12 0.01 0.40
-2.6: 0.16 0.03 0.00 0.09
-2.4: 0.16 0.02 0.00 0.09
-2.2: 0.13 0.02 0.00 0.07
-2.0: 0.14 0.02 0.00 0.07
-1.8: 0.16 0.03 0.01 0.08
-1.6: 0.16 0.03 0.01 0.08
-1.4: 0.08 0.01 0.01 0.04
-1.2: 0.06 0.00 0.06 0.00
-1.0: 0.88 0.02 0.78 0.00
-0.8: 1.48 0.04 1.30 0.01
-0.6: 0.89 0.04 0.76 0.00
-0.4: 0.26 0.01 0.21 0.00
-0.2: 0.33 0.03 0.25 0.00
0.0: 0.24 0.02 0.18 0.00
0.2: 0.02 0.00 0.01 0.00
2.2: 0.01 0.00 0.00 0.00
2.4: 0.01 0.00 0.00 0.00
2.6: 0.04 0.00 0.00 0.00
2.8: 0.05 0.00 0.00 0.00
3.0: 0.09 0.01 0.00 0.00
3.2: 0.05 0.00 0.00 0.00
3.4: 0.04 0.00 0.00 0.00
3.6: 0.18 0.02 0.00 0.00
3.8: 0.16 0.01 0.00 0.00
4.0: 0.10 0.01 0.00 0.00
4.2: 0.16 0.01 0.00 0.00
4.4: 0.22 0.02 0.01 0.00
4.6: 0.25 0.01 0.00 0.00
4.8: 0.20 0.01 0.00 0.00
5.0: 0.28 0.01 0.00 0.00
5.2: 0.43 0.02 0.00 0.00
5.4: 0.45 0.02 0.00 0.00
5.6: 0.50 0.03 0.00 0.00
5.8: 0.51 0.03 0.00 0.00
6.0: 0.57 0.03 0.01 0.00

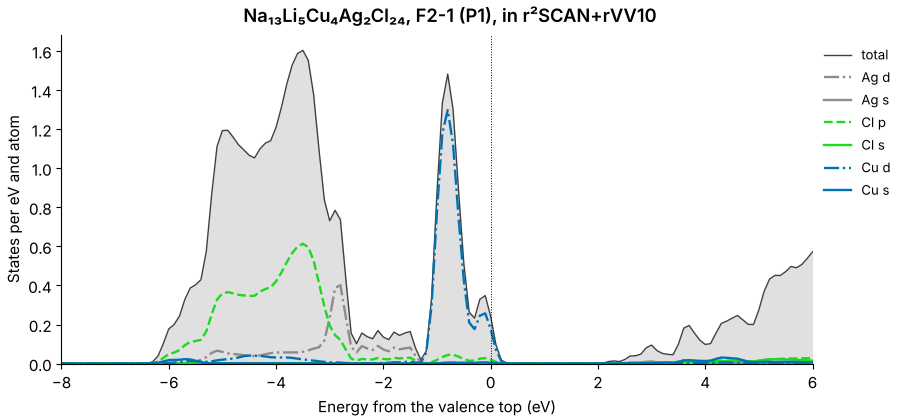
Density of states of F2-1, smeared by 0.1 eV. The gap on the k-mesh is 2.27 eV. The valence top has most weight on Cu d, and the conduction bottom on Cl s. No bands along a path were calculated for this cell of 48 atoms.

F2-664, an ordering of polymorph F3, has 48 atoms in the cell that was calculated.
Relaxed:
P1; a 7.614, b 12.025, c 12.238, α 67.0, β 72.3, γ 71.6
Na 0.500 0.767 0.203
Na 0.992 0.764 0.209
Na 0.754 0.511 0.467
Na 0.263 0.011 0.959
Na 0.173 0.930 0.716
Na 0.256 0.514 0.466
Na 0.592 0.341 0.975
Na 0.432 0.183 0.452
Na 0.090 0.850 0.458
Na 0.841 0.594 0.715
Na 0.346 0.605 0.705
Na 0.013 0.257 0.714
Na 0.121 0.344 0.965
Li 0.655 0.449 0.198
Li 0.589 0.850 0.463
Li 0.520 0.260 0.706
Li 0.834 0.084 0.198
Li 0.675 0.934 0.694
Cu 0.453 0.658 0.957
Cu 0.150 0.434 0.244
Cu 0.340 0.075 0.241
Cu 0.770 0.051 0.926
Ag 0.926 0.687 0.958
Ag 0.920 0.182 0.442
Cl 0.326 0.575 0.217
Cl 0.996 0.771 0.708
Cl 0.521 0.776 0.691
Cl 0.837 0.579 0.215
Cl 0.755 0.006 0.463
Cl 0.774 0.508 0.969
Cl 0.590 0.345 0.471
Cl 0.548 0.814 0.958
Cl 0.130 0.265 0.205
Cl 0.673 0.422 0.717
Cl 0.190 0.424 0.716
Cl 0.600 0.263 0.214
Cl 0.429 0.689 0.454
Cl 0.469 0.165 0.946
Cl 0.264 0.010 0.464
Cl 0.284 0.540 0.952
Cl 0.637 0.945 0.225
Cl 0.360 0.095 0.709
Cl 0.830 0.096 0.705
Cl 0.157 0.944 0.209
Cl 0.091 0.345 0.464
Cl 0.010 0.880 0.966
Cl 0.915 0.685 0.458
Cl 0.935 0.181 0.966
Na has 6 Cl at 2.65–2.94 Å; Li has 4 or 6 Cl at 2.33–2.97 Å (uncounted ones from 2.93); Cu has 3 or 4 Cl at 2.22–2.61 Å; Ag has 6 Cl at 2.63–2.90 Å.
By those neighbours, the Na polyhedra share corners and edges with one another and form a three-dimensional network; the Li polyhedra share corners and edges with one another and form isolated groups; the Cu polyhedra share corners with one another and form isolated groups; no two Ag share an anion. All the bonds between cations and anions together form a three-dimensional network.
Volume 19.95 Å³/atom. Energy +12.2 meV/atom above DFT's lowest, where the learned potential had +9.0 above its own lowest of these.
On the final k-mesh, 4×2×2, the largest force is 0.019 eV/Å.
The gap is 2.35 eV, and the smallest direct one 2.38 eV.
The valence top lies at k = (0.000, 0.500, 0.500) in the calculated cell's axes, and is 87% Cu d and 10% Cl p. Its inverse masses along x, y and z are 0.19, 0.15 and 0.10 per electron mass.
The conduction bottom lies at k = (0.000, 0.000, 0.000) in the calculated cell's axes, and is 34% Cl s, 22% Cu s, 14% Ag s, 13% Na s and 8% Cu d. Its inverse masses along x, y and z are 2.35, 2.26 and 2.04 per electron mass.
The relaxation and the bands in r²SCAN+rVV10 took 35.45 CPU core-hours.
In our DFT code, on that code's own k-mesh, r²SCAN without rVV10 gives a gap of 2.41 eV and the hybrid with 34.8% exact exchange 5.72 eV. That share is 1/ε∞, with ε∞ = 2.88 from r²SCAN's linear response for F1-1, since this one's own ε∞ wasn't calculated. Adding the shift gives 5.67 eV.

F3-1, one ordering of polymorph F3, has 48 atoms in the cell that was calculated.
Its relaxation, from the learned potential's structure, with the volume in Å³/atom, the pressure in GPa, the largest force in eV/Å and the energy in meV/atom above the last step's:
20.399 -0.46 0.183 +1.72
19.993 +0.11 0.180 +1.26
20.051 +0.12 0.068 +0.55
20.105 +0.08 0.069 +0.43
20.106 +0.09 0.069 +0.22
20.104 +0.12 0.131 +0.29
20.078 +0.11 0.048 +0.05
20.058 +0.14 0.057 +0.04
20.091 +0.10 0.031 0.00
Relaxed:
P1; a 9.410, b 10.177, c 10.177, α 81.7, β 89.8, γ 90.0
Na 0.819 0.586 0.410
Na 0.824 0.088 0.911
Na 0.825 0.463 0.791
Na 0.822 0.841 0.663
Na 0.492 0.752 0.243
Na 0.481 0.145 0.128
Na 0.491 0.511 0.994
Na 0.489 0.252 0.754
Na 0.494 0.006 0.496
Na 0.154 0.426 0.571
Na 0.159 0.802 0.464
Na 0.154 0.174 0.325
Na 0.149 0.917 0.080
Li 0.824 0.209 0.526
Li 0.820 0.336 0.170
Li 0.160 0.073 0.682
Li 0.486 0.367 0.392
Li 0.144 0.527 0.182
Cu 0.150 0.301 0.916
Cu 0.820 0.954 0.274
Cu 0.824 0.770 0.105
Cu 0.488 0.587 0.628
Ag 0.486 0.874 0.864
Ag 0.149 0.673 0.834
Cl 0.633 0.926 0.063
Cl 0.660 0.299 0.963
Cl 0.624 0.665 0.780
Cl 0.662 0.056 0.696
Cl 0.660 0.410 0.573
Cl 0.688 0.827 0.420
Cl 0.655 0.199 0.332
Cl 0.690 0.571 0.171
Cl 0.358 0.595 0.443
Cl 0.323 0.965 0.289
Cl 0.337 0.362 0.195
Cl 0.312 0.704 0.045
Cl 0.285 0.117 0.921
Cl 0.316 0.462 0.789
Cl 0.299 0.872 0.680
Cl 0.324 0.218 0.540
Cl 0.987 0.248 0.733
Cl 0.988 0.630 0.622
Cl 0.994 0.017 0.513
Cl 0.983 0.377 0.363
Cl 0.017 0.724 0.251
Cl 0.954 0.100 0.150
Cl 0.012 0.447 0.004
Cl 0.951 0.844 0.905
Na has 6 Cl at 2.68–2.85 Å; Li has 5 or 6 Cl at 2.43–2.81 Å; Cu has 2 or 4 Cl at 2.20–2.55 Å; Ag has 5 or 6 Cl at 2.57–2.97 Å.
By those neighbours, the Na polyhedra share corners and edges with one another and form a three-dimensional network; the Li polyhedra share corners and edges with one another and form chains; the Cu polyhedra share corners with one another and form isolated groups; the Ag polyhedra share edges with one another and form isolated groups. All the bonds between cations and anions together form a three-dimensional network.

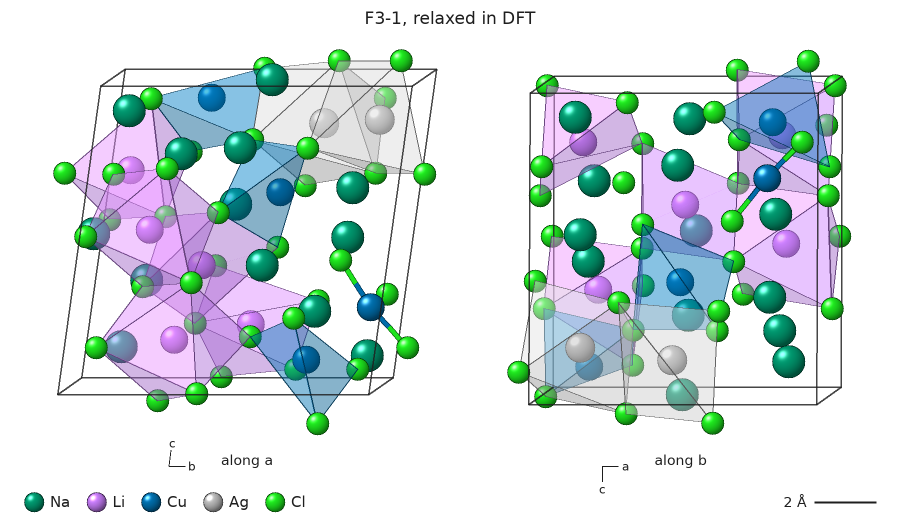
F3-1, relaxed in DFT, seen along a (left) and along b (right), with its conventional cell outlined. Polyhedra are drawn round Li, Cu and Ag where four to nine neighbours enclose it, and the bonds of Na are left out.

Volume 20.09 Å³/atom. Energy +3.3 meV/atom above DFT's lowest, where the learned potential had +1.7 above its own lowest of these.
On the final k-mesh, 3×3×3, the largest force is 0.034 eV/Å.
The gap is 2.32 eV, and the smallest direct one 2.35 eV.
The valence top lies at k = (0.000, 0.000, 0.333) in the calculated cell's axes, and is 86% Cu d and 11% Cl p. Its inverse masses along x, y and z are 0.20, 0.13 and 0.15 per electron mass.
The conduction bottom lies at k = (0.000, 0.000, 0.000) in the calculated cell's axes, and is 30% Cl s, 22% Cu s, 14% Ag s, 12% Cu d and 9% Cl p. Its inverse masses along x, y and z are 2.12, 1.93 and 1.89 per electron mass.
The relaxation and the bands in r²SCAN+rVV10 took 93.8 CPU core-hours.
In our DFT code, on that code's own k-mesh, r²SCAN without rVV10 gives a gap of 2.36 eV and the hybrid with 34.8% exact exchange 5.61 eV. That share is 1/ε∞, with ε∞ = 2.88 from r²SCAN's linear response for F1-1, since this one's own ε∞ wasn't calculated. Adding the shift gives 5.57 eV.
The density of states per eV and atom, smeared by 0.1 eV, against the energy in eV from the valence top. An orbital's share counts only what lies in the atoms' spheres. Energies with no states are left out. Columns: total, Cl p, Cu d, Ag d.
-6.2: 0.03 0.01 0.00 0.00
-6.0: 0.22 0.06 0.00 0.01
-5.8: 0.19 0.05 0.00 0.00
-5.6: 0.31 0.09 0.01 0.01
-5.4: 0.49 0.14 0.01 0.02
-5.2: 0.75 0.22 0.01 0.03
-5.0: 1.24 0.37 0.02 0.06
-4.8: 1.21 0.37 0.03 0.06
-4.6: 1.05 0.33 0.03 0.06
-4.4: 1.13 0.37 0.04 0.05
-4.2: 1.12 0.38 0.04 0.04
-4.0: 1.14 0.40 0.03 0.04
-3.8: 1.41 0.51 0.03 0.05
-3.6: 1.63 0.62 0.03 0.05
-3.4: 1.47 0.57 0.02 0.05
-3.2: 1.14 0.44 0.01 0.06
-3.0: 0.82 0.22 0.01 0.25
-2.8: 0.69 0.10 0.01 0.40
-2.6: 0.19 0.03 0.00 0.11
-2.4: 0.03 0.01 0.00 0.02
-2.2: 0.17 0.03 0.01 0.09
-2.0: 0.14 0.02 0.01 0.07
-1.8: 0.36 0.06 0.03 0.17
-1.6: 0.23 0.03 0.09 0.07
-1.4: 0.10 0.00 0.08 0.01
-1.2: 0.18 0.01 0.15 0.00
-1.0: 0.73 0.02 0.64 0.00
-0.8: 1.41 0.04 1.22 0.01
-0.6: 0.75 0.03 0.64 0.00
-0.4: 0.37 0.02 0.29 0.00
-0.2: 0.30 0.02 0.23 0.00
0.0: 0.20 0.02 0.15 0.00
0.2: 0.01 0.00 0.01 0.00
2.4: 0.01 0.00 0.00 0.00
2.6: 0.04 0.00 0.00 0.00
2.8: 0.07 0.01 0.00 0.00
3.0: 0.07 0.01 0.00 0.00
3.2: 0.04 0.00 0.00 0.00
3.4: 0.15 0.01 0.00 0.00
3.6: 0.09 0.01 0.00 0.00
3.8: 0.14 0.01 0.00 0.00
4.0: 0.14 0.01 0.00 0.00
4.2: 0.19 0.02 0.00 0.00
4.4: 0.17 0.01 0.00 0.00
4.6: 0.21 0.01 0.00 0.00
4.8: 0.25 0.01 0.00 0.00
5.0: 0.33 0.02 0.00 0.00
5.2: 0.38 0.02 0.00 0.00
5.4: 0.40 0.02 0.00 0.00
5.6: 0.44 0.02 0.00 0.00
5.8: 0.55 0.03 0.00 0.00
6.0: 0.62 0.03 0.01 0.00

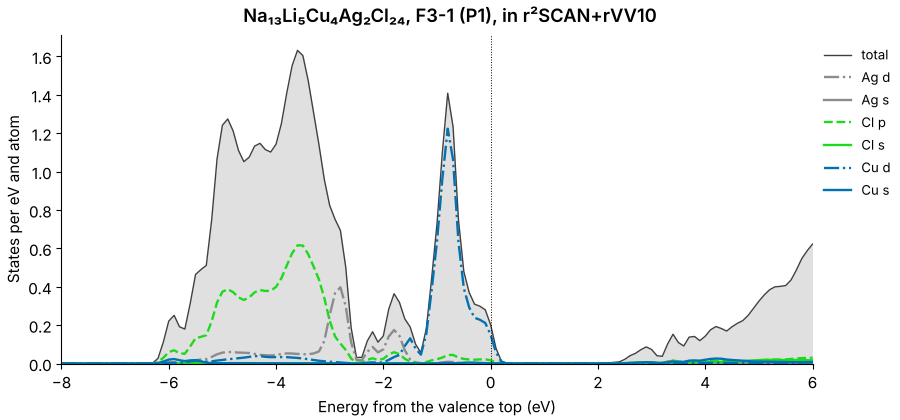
Density of states of F3-1, smeared by 0.1 eV. The gap on the k-mesh is 2.32 eV. The valence top has most weight on Cu d, and the conduction bottom on Cl s. No bands along a path were calculated for this cell of 48 atoms.

F3-1060, an ordering of polymorph F3, has 48 atoms in the cell that was calculated.
Relaxed:
P1; a 9.331, b 9.987, c 10.237, α 83.1, β 89.3, γ 88.1
Na 0.808 0.591 0.420
Na 0.156 0.296 0.953
Na 0.824 0.459 0.785
Na 0.823 0.843 0.662
Na 0.483 0.134 0.113
Na 0.484 0.511 0.998
Na 0.161 0.402 0.581
Na 0.169 0.788 0.452
Na 0.170 0.161 0.328
Na 0.814 0.985 0.294
Na 0.825 0.722 0.031
Na 0.157 0.552 0.207
Na 0.483 0.880 0.881
Li 0.163 0.040 0.714
Li 0.836 0.087 0.913
Li 0.487 0.254 0.745
Li 0.473 0.618 0.635
Li 0.153 0.678 0.826
Cu 0.524 0.791 0.249
Cu 0.489 0.989 0.557
Cu 0.500 0.403 0.360
Cu 0.143 0.898 0.106
Ag 0.815 0.214 0.537
Ag 0.827 0.341 0.154
Cl 0.666 0.936 0.076
Cl 0.662 0.292 0.949
Cl 0.648 0.673 0.822
Cl 0.655 0.055 0.715
Cl 0.640 0.427 0.588
Cl 0.629 0.829 0.460
Cl 0.639 0.218 0.322
Cl 0.629 0.589 0.208
Cl 0.337 0.561 0.422
Cl 0.330 0.936 0.262
Cl 0.319 0.341 0.161
Cl 0.287 0.725 0.022
Cl 0.329 0.102 0.890
Cl 0.323 0.467 0.785
Cl 0.319 0.826 0.668
Cl 0.336 0.176 0.545
Cl 0.991 0.238 0.749
Cl 0.995 0.626 0.624
Cl 0.997 0.005 0.498
Cl 0.987 0.378 0.367
Cl 0.980 0.758 0.253
Cl 0.006 0.105 0.111
Cl 0.987 0.508 0.993
Cl 0.994 0.887 0.862
Na has 6 Cl at 2.61–2.93 Å; Li has 5 or 6 Cl at 2.47–2.78 Å; Cu has 4 Cl at 2.29–2.73 Å (uncounted ones from 2.80); Ag has 6 Cl at 2.67–3.13 Å.
By those neighbours, the Na polyhedra share corners and edges with one another and form a three-dimensional network; the Li polyhedra share corners and edges with one another and form sheets; the Cu polyhedra share corners with one another and form isolated groups; the Ag polyhedra share edges with one another and form isolated groups. All the bonds between cations and anions together form a three-dimensional network.
Volume 19.72 Å³/atom. Energy +13.1 meV/atom above DFT's lowest, where the learned potential had +11.1 above its own lowest of these.
On the final k-mesh, 3×3×3, the largest force is 0.038 eV/Å.
The gap is 2.20 eV, and direct.
The valence top lies at k = (0.000, 0.000, 0.000) in the calculated cell's axes, and is 89% Cu d and 9% Cl p. Its inverse masses along x, y and z are 0.03, 0.07 and 0.01 per electron mass.
The conduction bottom lies at k = (0.000, 0.000, 0.000) in the calculated cell's axes, and is 33% Cl s, 21% Cu s, 19% Ag s, 11% Na s and 10% Cl p. Its inverse masses along x, y and z are 2.04, 2.15 and 1.91 per electron mass.
The relaxation and the bands in r²SCAN+rVV10 took 37.97 CPU core-hours.
In our DFT code, on that code's own k-mesh, r²SCAN without rVV10 gives a gap of 2.25 eV and the hybrid with 34.8% exact exchange 5.70 eV. That share is 1/ε∞, with ε∞ = 2.88 from r²SCAN's linear response for F1-1, since this one's own ε∞ wasn't calculated. Adding the shift gives 5.65 eV.

F3-1383, an ordering of polymorph F3, has 48 atoms in the cell that was calculated.
Relaxed:
P1; a 9.372, b 10.102, c 10.175, α 81.9, β 88.6, γ 89.7
Na 0.825 0.193 0.545
Na 0.819 0.588 0.421
Na 0.824 0.344 0.160
Na 0.159 0.044 0.701
Na 0.816 0.090 0.917
Na 0.485 0.133 0.123
Na 0.482 0.382 0.372
Na 0.159 0.427 0.587
Na 0.822 0.962 0.290
Na 0.821 0.708 0.032
Na 0.491 0.636 0.624
Na 0.161 0.552 0.205
Na 0.158 0.669 0.834
Li 0.157 0.301 0.949
Li 0.503 0.748 0.236
Li 0.490 0.510 0.988
Li 0.485 0.256 0.742
Li 0.493 0.889 0.865
Cu 0.816 0.426 0.768
Cu 0.851 0.806 0.696
Cu 0.148 0.819 0.415
Cu 0.154 0.202 0.284
Ag 0.489 0.003 0.505
Ag 0.168 0.921 0.078
Cl 0.642 0.920 0.081
Cl 0.661 0.328 0.937
Cl 0.658 0.704 0.818
Cl 0.640 0.059 0.719
Cl 0.650 0.414 0.582
Cl 0.631 0.795 0.429
Cl 0.658 0.174 0.327
Cl 0.645 0.549 0.200
Cl 0.298 0.629 0.417
Cl 0.282 0.003 0.307
Cl 0.327 0.348 0.153
Cl 0.345 0.717 0.043
Cl 0.324 0.103 0.912
Cl 0.333 0.458 0.801
Cl 0.331 0.840 0.685
Cl 0.331 0.223 0.553
Cl 0.993 0.252 0.755
Cl 0.957 0.597 0.654
Cl 0.973 0.941 0.525
Cl 0.008 0.354 0.374
Cl 0.985 0.752 0.247
Cl 0.994 0.136 0.117
Cl 0.004 0.497 0.003
Cl 0.989 0.880 0.876
Na has 6 Cl at 2.63–3.10 Å; Li has 5 or 6 Cl at 2.43–2.87 Å; Cu has 4 Cl at 2.32–2.49 Å; Ag has 6 Cl at 2.68–2.84 Å.
By those neighbours, the Na polyhedra share corners and edges with one another and form a three-dimensional network; the Li polyhedra share corners and edges with one another and form chains; the Cu polyhedra share corners with one another and form isolated groups; the Ag polyhedra share corners with one another and form isolated groups. All the bonds between cations and anions together form a three-dimensional network.
Volume 19.86 Å³/atom. Energy +14.6 meV/atom above DFT's lowest, where the learned potential had +11.8 above its own lowest of these.
On the final k-mesh, 3×3×3, the largest force is 0.026 eV/Å.
The gap is 2.26 eV, and direct.
The valence top lies at k = (0.000, 0.000, 0.000) in the calculated cell's axes, and is 89% Cu d and 9% Cl p. Its inverse masses along x, y and z are 0.03, 0.02 and 0.02 per electron mass.
The conduction bottom lies at k = (0.000, 0.000, 0.000) in the calculated cell's axes, and is 35% Cl s, 22% Cu s, 17% Ag s, 12% Na s and 8% Cl p. Its inverse masses along x, y and z are 2.18, 2.17 and 2.18 per electron mass.
The relaxation and the bands in r²SCAN+rVV10 took 33.77 CPU core-hours.
In our DFT code, on that code's own k-mesh, r²SCAN without rVV10 gives a gap of 2.31 eV and the hybrid with 34.8% exact exchange 5.70 eV. That share is 1/ε∞, with ε∞ = 2.88 from r²SCAN's linear response for F1-1, since this one's own ε∞ wasn't calculated. Adding the shift gives 5.65 eV.
